# Optical properties: SiMo3H22, polymorph S41

The nominal charges in SiMo3H22 are Si +4, Mo +6 and H -1.

It is one ordered structure, in space group P1.



### Set-up

The cell has 52 atoms, and these vectors in Å, which fix the axes x, y and z and all fractional coordinates: a₁ = (4.0611, 0.0002, -0.0001); a₂ = (-0.0006, 4.0614, 0.0007); a₃ = (-1.9644, -1.7639, 39.5779). The ground state is that of r²SCAN+rVV10 in VASP, at 600 eV on an 8×8×1 mesh, with 136 valence electrons.

```
       N       E                     dE             d eps       ncg     rms          rms(c)
DAV:   1    -0.353379631400E+03   -0.35338E+03   -0.86840E+01 13152   0.441E+01    0.230E+01
DAV:   2    -0.410889973335E+03   -0.57510E+02   -0.28322E+02 14592   0.599E+01    0.403E+01
DAV:   3    -0.323955141629E+03    0.86935E+02   -0.11626E+02 13448   0.412E+01    0.997E+00
DAV:   4    -0.327076652231E+03   -0.31215E+01   -0.17439E+01 12400   0.128E+01    0.483E+00
DAV:   5    -0.327055059794E+03    0.21592E-01   -0.20604E+00 13360   0.654E+00    0.368E+00
DAV:   6    -0.326883406768E+03    0.17165E+00   -0.61271E-01 13576   0.458E+00    0.218E+00
DAV:   7    -0.326822102334E+03    0.61304E-01   -0.22806E-01 13112   0.236E+00    0.147E+00
DAV:   8    -0.326744893335E+03    0.77209E-01   -0.14318E-01 13208   0.254E+00    0.751E-01
DAV:   9    -0.326725312365E+03    0.19581E-01   -0.46989E-02 12316   0.109E+00    0.542E-01
DAV:  10    -0.326703472399E+03    0.21840E-01   -0.12573E-02 12000   0.526E-01    0.370E-01
DAV:  11    -0.326677713889E+03    0.25759E-01   -0.49955E-03 12496   0.511E-01    0.365E-01
DAV:  12    -0.326649950512E+03    0.27763E-01   -0.20661E-02 11872   0.707E-01    0.293E-01
DAV:  13    -0.326638162820E+03    0.11788E-01   -0.84033E-03 12096   0.449E-01    0.265E-01
DAV:  14    -0.326623023232E+03    0.15140E-01   -0.33322E-03 12344   0.445E-01    0.251E-01
DAV:  15    -0.326598249108E+03    0.24774E-01   -0.14788E-02 11456   0.712E-01    0.146E-01
DAV:  16    -0.326591331361E+03    0.69177E-02   -0.10762E-02 11424   0.333E-01    0.111E-01
DAV:  17    -0.326578189436E+03    0.13142E-01   -0.27003E-03 12600   0.409E-01    0.117E-01
DAV:  18    -0.326572806370E+03    0.53831E-02   -0.43601E-03 11296   0.318E-01    0.110E-01
DAV:  19    -0.326567184662E+03    0.56217E-02   -0.17952E-03 11152   0.261E-01    0.849E-02
DAV:  20    -0.326558564424E+03    0.86202E-02   -0.24574E-03 10496   0.340E-01    0.761E-02
DAV:  21    -0.326555782442E+03    0.27820E-02   -0.40852E-03  9680   0.223E-01    0.602E-02
DAV:  22    -0.326552460545E+03    0.33219E-02   -0.13220E-03  9784   0.243E-01    0.549E-02
DAV:  23    -0.326550805635E+03    0.16549E-02   -0.22061E-03  8776   0.213E-01    0.378E-02
DAV:  24    -0.326550427291E+03    0.37834E-03   -0.26828E-03  8776   0.157E-01    0.302E-02
DAV:  25    -0.326550530667E+03   -0.10338E-03   -0.20716E-03  8264   0.899E-02    0.327E-02
DAV:  26    -0.326550543439E+03   -0.12772E-04   -0.19100E-04  7432   0.319E-02    0.317E-02
DAV:  27    -0.326550501810E+03    0.41629E-04   -0.77377E-06  6608   0.203E-02    0.243E-02
DAV:  28    -0.326550426830E+03    0.74980E-04   -0.69198E-05  7688   0.474E-02    0.161E-02
DAV:  29    -0.326550429921E+03   -0.30912E-05   -0.91974E-05  7300   0.272E-02
   1 F= -.32655043E+03 E0= -.32654230E+03  d E =-.162671E-01
```

Its density was then held while many empty bands were found on other meshes. ε₂ is the sum of the squared dipoles of all the vertical transitions at each energy, broadened by Gaussians of 0.2 eV, and ε₁ follows from it by the Kramers–Kronig relation. This treats electrons and holes as independent, so it has no excitons, no local fields and no transitions that need a phonon. These are the optical run's main settings.

```
ENCUT = 600
NBANDS = 258
ISMEAR = 0
SIGMA = 0.2
METAGGA = R2SCAN
LUSE_VDW = True
BPARAM = 11.95
CPARAM = 0.0093
ICHARG = 11
LOPTICS = True
OMEGAMAX = 120
NEDOS = 12001
CSHIFT = 0.01
```

### Convergence

Bands cross the Fermi level, so there is no gap, and the free electrons screen light with a plasma energy ωp, which their velocities at the Fermi level set. The run has no spin. Magnetic order or a larger cell, which it doesn't allow, could open a gap. A run is complete up to its top band's lowest level, measured from the Fermi level, and VASP rounds the number of bands up to suit its processors.

On the 7×7×2 mesh VASP gives this tensor of ωp², in eV²:

```
 plasma frequency squared (from intraband transitions)
       4.504       0.002      -0.000
       0.002       4.513       0.001
      -0.000       0.001       0.000
```

On the 8×8×2 mesh VASP gives this tensor of ωp², in eV²:

```
 plasma frequency squared (from intraband transitions)
       5.120       0.004      -0.000
       0.004       5.123       0.001
      -0.000       0.001       0.000
```

On the 9×9×2 mesh VASP gives this tensor of ωp², in eV²:

```
 plasma frequency squared (from intraband transitions)
       5.514      -0.003      -0.000
      -0.003       5.522       0.001
      -0.000       0.001       0.000
```

| Mesh | Distinct points | Bands | Complete to (eV) | ωp² along x (eV²) | Along y | Along z |
| --- | --- | --- | --- | --- | --- | --- |
| 7×7×2 | 50 | 272 | 24.55 | 4.50 | 4.51 | 0.00 |
| 8×8×2 | 68 | 272 | 24.64 | 5.12 | 5.12 | 0.00 |
| 9×9×2 | 82 | 272 | 24.6 | 5.51 | 5.52 | 0.00 |

A metal's sums are rough, so the meshes are averaged. The free electrons add −ωp² / (ω (ω + iγ)) to the tensor, with an assumed damping γ of 0.1 eV. VASP's mean ωp² is 3.366 eV², whose root is 1.83 eV. That is rough, and its filling is smeared by 0.2 eV. The calculation of the carriers, which interpolates the bands to a far denser mesh, gave principal plasma energies of under 0.01, 2.140 and 2.142 eV. Those are used from here on, along their own axes: under 0.01 eV along (0.00, 0.00, 1.00), 2.140 eV along (0.94, -0.34, 0.00) and 2.142 eV along (0.34, 0.94, 0.00).

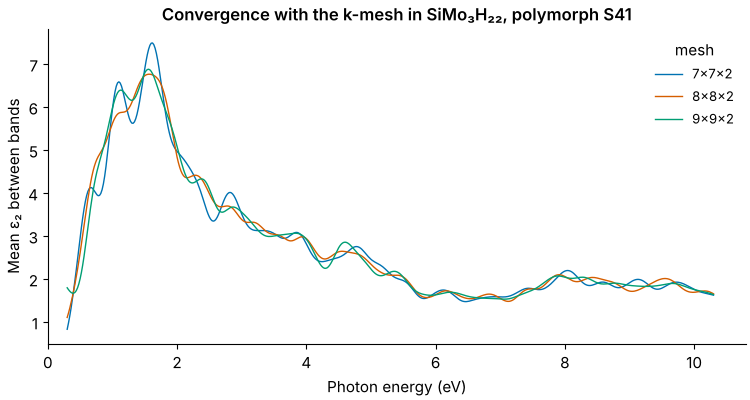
The mean ε₂ of transitions between bands on each k-mesh, as calculated, with no shift and no further smoothing.

### The spectrum

 These are rows of VASP's imaginary part, every 0.1 eV and then every 0.5, on the 9×9×2 mesh, which has only the transitions between bands.

```
  frequency dependent IMAGINARY DIELECTRIC FUNCTION (independent particle, no local field effects) density-density
     E(ev)      X         Y         Z
    0.100000    1.988867    2.007165    0.114211
    0.200000    2.729750    2.747520    0.239376
    0.300000    2.525966    2.533425    0.320182
    0.400000    2.341729    2.342082    0.315155
    0.500000    2.843753    2.839133    0.323494
    0.600000    4.158450    4.149144    0.566154
    0.700000    5.431037    5.423092    1.263483
    0.800000    5.848809    5.848194    2.492988
    0.900000    5.904495    5.909158    4.083082
    1.000000    6.120804    6.124493    5.674277
    1.100000    6.124982    6.121942    6.878031
    1.200000    5.817678    5.808829    7.282548
    1.300000    5.915422    5.908475    6.638961
    1.400000    6.891072    6.893086    5.368548
    1.500000    8.055226    8.067172    4.263229
    1.600000    8.401930    8.415568    3.675441
    1.700000    7.850154    7.856465    3.646158
    1.800000    6.954293    6.953576    4.122648
    1.900000    6.054653    6.051468    4.692256
    2.000000    5.148351    5.143625    4.959496
    2.100000    4.294101    4.287268    5.046861
    2.200000    3.815046    3.809632    5.129429
    2.300000    3.885760    3.886848    5.050018
    2.400000    4.139972    4.144862    4.679614
    2.500000    4.082681    4.081832    4.105257
    2.600000    3.826653    3.816801    3.473993
    2.700000    3.866031    3.854035    2.934340
    2.800000    4.184343    4.177739    2.552470
    2.900000    4.374745    4.375171    2.239531
    3.000000    4.352614    4.356962    1.948085
    3.100000    4.210195    4.214690    1.776869
    3.200000    3.916976    3.920865    1.832033
    3.300000    3.548514    3.552614    2.086271
    3.400000    3.323349    3.327428    2.320022
    3.500000    3.343914    3.347067    2.303425
    3.600000    3.490141    3.491605    2.085310
    3.700000    3.592154    3.593143    1.936057
    3.800000    3.588026    3.590638    2.005727
    3.900000    3.483608    3.487236    2.162892
    4.000000    3.277350    3.280070    2.211212
    4.100000    2.931942    2.934727    2.148043
    4.200000    2.511418    2.516803    2.097747
    4.300000    2.287824    2.294191    2.153290
    4.400000    2.469671    2.469591    2.319641
    4.500000    2.853520    2.841410    2.481176
    4.600000    3.029187    3.009581    2.527351
    4.700000    2.900655    2.880820    2.487056
    4.800000    2.676601    2.657184    2.422293
    4.900000    2.475046    2.455717    2.309841
    5.000000    2.272110    2.256934    2.153669
    5.100000    2.095137    2.087857    2.097201
    5.200000    2.003519    2.001885    2.256421
    5.300000    1.975394    1.974752    2.520192
    5.400000    1.921727    1.923098    2.651439
    5.500000    1.778332    1.785682    2.556647
    5.600000    1.578846    1.589446    2.382208
    5.700000    1.421573    1.428721    2.279939
    5.800000    1.369084    1.374021    2.192773
    5.900000    1.402918    1.414189    2.044105
    6.000000    1.469079    1.489379    1.927020
    6.100000    1.530572    1.549994    1.909592
    6.200000    1.579636    1.584144    1.901931
    6.300000    1.604442    1.591565    1.844268
    6.400000    1.570021    1.553429    1.799748
    6.500000    1.484508    1.480673    1.822907
    6.600000    1.401706    1.411480    1.892620
    6.700000    1.347434    1.354422    1.964970
    6.800000    1.323126    1.318419    2.004419
    6.900000    1.333131    1.330113    1.968603
    7.000000    1.372614    1.385190    1.843279
    7.100000    1.431964    1.453697    1.705894
    7.200000    1.498584    1.513123    1.679888
    7.300000    1.538785    1.540787    1.793972
    7.400000    1.548252    1.545684    1.950081
    7.500000    1.594426    1.595562    2.032886
    7.600000    1.731146    1.735798    2.015060
    7.700000    1.920979    1.925686    1.965573
    7.800000    2.068405    2.071510    1.961846
    7.900000    2.097804    2.094146    2.014904
    8.000000    2.017216    2.007346    2.095372
    8.100000    1.936961    1.937035    2.163055
    8.200000    1.948083    1.967682    2.171187
    8.300000    1.988290    2.008253    2.114775
    8.400000    1.957157    1.951324    2.043876
    8.500000    1.865031    1.839424    2.025756
    8.600000    1.781324    1.762941    2.099334
    8.700000    1.744835    1.733862    2.207691
    8.800000    1.736407    1.714975    2.248781
    8.900000    1.705008    1.679726    2.243352
    9.000000    1.631500    1.620475    2.297976
    9.100000    1.542351    1.550300    2.414587
    9.200000    1.465410    1.486332    2.531079
    9.300000    1.401547    1.423467    2.654447
    9.400000    1.355011    1.372521    2.783256
    9.500000    1.348071    1.363411    2.866631
    9.600000    1.379521    1.391753    2.889330
    9.700000    1.412856    1.423897    2.839794
    9.800000    1.428893    1.446199    2.693539
    9.900000    1.443666    1.470783    2.488332
   10.000000    1.456801    1.485982    2.316408
   10.100000    1.448761    1.465191    2.237974
   10.200000    1.425609    1.425175    2.197795
   10.300000    1.413115    1.410362    2.082271
   10.500000    1.472656    1.507218    1.642183
   11.000000    2.232442    2.705048    1.902201
   11.500000    3.073584    3.668731    2.635213
   12.000000    2.327477    2.577940    2.252105
   12.500000    1.653989    1.745946    1.471948
   13.000000    1.166607    1.214689    1.054828
   13.500000    1.062545    1.044111    0.977396
   14.000000    1.015605    1.016949    0.837775
   14.500000    0.942852    0.938880    0.843511
   15.000000    0.861748    0.843906    0.872002
   15.500000    0.830609    0.832013    0.880075
   16.000000    0.820089    0.788058    0.904592
   16.500000    0.769575    0.754560    0.771529
   17.000000    0.713391    0.676365    0.697360
   17.500000    0.634709    0.608157    0.606726
   18.000000    0.548279    0.536405    0.509746
   18.500000    0.516383    0.483031    0.498719
   19.000000    0.454359    0.438647    0.510032
   19.500000    0.439511    0.423063    0.459576
   20.000000    0.388792    0.369247    0.426577
   20.500000    0.358918    0.347019    0.397853
   21.000000    0.335220    0.321483    0.377243
   21.500000    0.298320    0.283760    0.326270
   22.000000    0.260531    0.242559    0.301476
   22.500000    0.229213    0.210318    0.279249
   23.000000    0.210256    0.189267    0.256996
   23.500000    0.191542    0.175292    0.212460
   24.000000    0.172972    0.156353    0.185101
   24.500000    0.161470    0.146820    0.165693
```

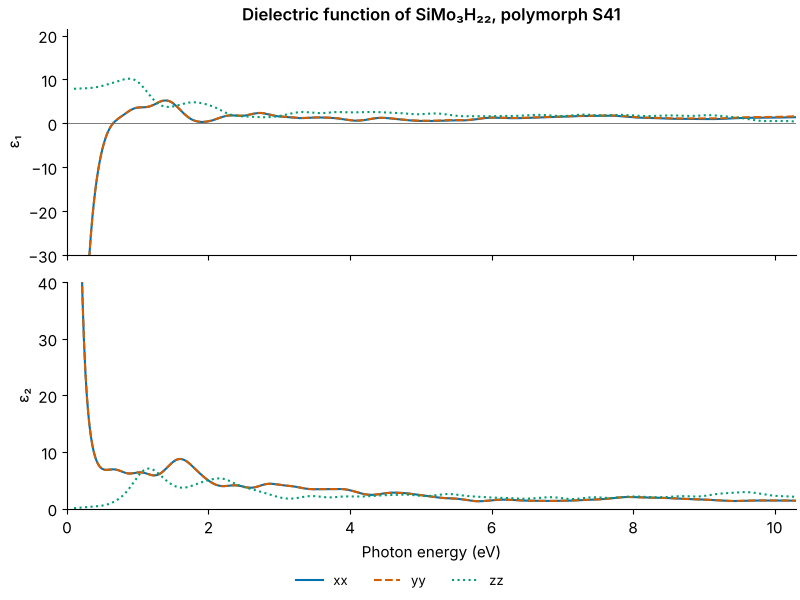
The real (top) and imaginary (bottom) diagonal parts of the dielectric tensor from independent transitions in r²SCAN+rVV10, with the free electrons' term. It is drawn from 0.1 eV, with the scales cut.

The table gives the tensor that results, in the axes above, each value as a mean over 0.02 eV. The complex index is n + ik = √ε, the absorption coefficient is α = 4πk/λ, and the reflectance face on is |(√ε − 1)/(√ε + 1)|². In the table n, k and α are those of the mean of the tensor's diagonal, and R is the mean over its three principal polarisations.

| Energy (eV) | ε₁ xx | ε₁ yy | ε₁ zz | ε₂ xx | ε₂ yy | ε₂ zz | n | k | α (1/µm) | R (%) |
| --- | --- | --- | --- | --- | --- | --- | --- | --- | --- | --- |
| 0.2 | -80.25 | -80.31 | 7.94 | 47.17 | 47.23 | 0.22 | 2.119 | 7.441 | 15.08 | 67.4 |
| 0.3 | -34.41 | -34.44 | 8.03 | 16.97 | 16.99 | 0.33 | 1.224 | 4.666 | 14.19 | 65.4 |
| 0.4 | -15.28 | -15.28 | 8.20 | 9.10 | 9.10 | 0.41 | 1.059 | 2.928 | 11.87 | 60.2 |
| 0.5 | -5.88 | -5.87 | 8.54 | 7.04 | 7.03 | 0.55 | 1.400 | 1.740 | 8.82 | 47.8 |
| 0.6 | -1.24 | -1.22 | 9.00 | 6.90 | 6.90 | 0.88 | 1.941 | 1.260 | 7.66 | 35.3 |
| 0.7 | 0.77 | 0.80 | 9.52 | 6.89 | 6.89 | 1.48 | 2.234 | 1.138 | 8.08 | 31.3 |
| 0.8 | 1.94 | 1.97 | 10.00 | 6.44 | 6.45 | 2.44 | 2.401 | 1.064 | 8.63 | 29.3 |
| 0.9 | 3.03 | 3.05 | 10.16 | 6.21 | 6.22 | 3.91 | 2.558 | 1.065 | 9.71 | 28.4 |
| 1.0 | 3.60 | 3.62 | 9.47 | 6.39 | 6.40 | 5.66 | 2.632 | 1.168 | 11.84 | 28.9 |
| 1.1 | 3.67 | 3.69 | 7.80 | 6.31 | 6.30 | 6.89 | 2.578 | 1.261 | 14.06 | 28.8 |
| 1.2 | 4.04 | 4.07 | 5.82 | 5.93 | 5.92 | 6.98 | 2.495 | 1.258 | 15.30 | 27.7 |
| 1.3 | 4.83 | 4.87 | 4.38 | 6.08 | 6.08 | 6.14 | 2.488 | 1.226 | 16.15 | 27.2 |
| 1.4 | 5.21 | 5.25 | 3.78 | 7.08 | 7.08 | 5.02 | 2.521 | 1.268 | 17.99 | 27.8 |
| 1.5 | 4.56 | 4.60 | 3.86 | 8.26 | 8.28 | 4.14 | 2.499 | 1.379 | 20.97 | 28.8 |
| 1.6 | 3.09 | 3.12 | 4.26 | 8.78 | 8.79 | 3.73 | 2.388 | 1.486 | 24.10 | 29.9 |
| 1.7 | 1.57 | 1.59 | 4.67 | 8.29 | 8.29 | 3.81 | 2.224 | 1.528 | 26.32 | 30.6 |
| 1.8 | 0.63 | 0.65 | 4.81 | 7.17 | 7.17 | 4.21 | 2.067 | 1.497 | 27.30 | 30.6 |
| 1.9 | 0.33 | 0.36 | 4.61 | 5.99 | 5.98 | 4.68 | 1.948 | 1.424 | 27.42 | 29.4 |
| 2.0 | 0.47 | 0.50 | 4.20 | 4.98 | 4.98 | 5.04 | 1.873 | 1.335 | 27.06 | 27.2 |
| 2.1 | 0.93 | 0.96 | 3.59 | 4.26 | 4.26 | 5.31 | 1.842 | 1.252 | 26.64 | 24.5 |
| 2.2 | 1.49 | 1.53 | 2.79 | 3.99 | 3.98 | 5.31 | 1.839 | 1.203 | 26.83 | 22.7 |
| 2.3 | 1.81 | 1.84 | 2.08 | 4.08 | 4.08 | 4.89 | 1.825 | 1.192 | 27.78 | 22.3 |
| 2.4 | 1.77 | 1.80 | 1.71 | 4.12 | 4.12 | 4.30 | 1.774 | 1.178 | 28.64 | 21.9 |
| 2.5 | 1.76 | 1.79 | 1.60 | 3.87 | 3.87 | 3.82 | 1.723 | 1.119 | 28.36 | 20.5 |
| 2.6 | 2.06 | 2.10 | 1.52 | 3.70 | 3.69 | 3.48 | 1.730 | 1.048 | 27.62 | 19.1 |
| 2.7 | 2.35 | 2.39 | 1.43 | 3.94 | 3.93 | 3.14 | 1.770 | 1.037 | 28.37 | 19.1 |
| 2.8 | 2.22 | 2.27 | 1.40 | 4.32 | 4.31 | 2.75 | 1.766 | 1.074 | 30.48 | 19.6 |
| 2.9 | 1.84 | 1.88 | 1.48 | 4.40 | 4.39 | 2.36 | 1.708 | 1.088 | 31.98 | 19.4 |
| 3.0 | 1.58 | 1.62 | 1.68 | 4.23 | 4.23 | 2.02 | 1.656 | 1.055 | 32.07 | 18.5 |
| 3.1 | 1.46 | 1.49 | 2.01 | 4.08 | 4.09 | 1.80 | 1.638 | 1.015 | 31.88 | 17.8 |
| 3.2 | 1.31 | 1.34 | 2.36 | 3.94 | 3.95 | 1.80 | 1.629 | 0.992 | 32.17 | 17.8 |
| 3.3 | 1.20 | 1.24 | 2.57 | 3.71 | 3.72 | 2.00 | 1.618 | 0.972 | 32.49 | 17.7 |
| 3.4 | 1.25 | 1.29 | 2.55 | 3.50 | 3.51 | 2.20 | 1.613 | 0.952 | 32.81 | 17.2 |
| 3.5 | 1.34 | 1.37 | 2.40 | 3.44 | 3.45 | 2.22 | 1.610 | 0.943 | 33.47 | 16.8 |
| 3.6 | 1.34 | 1.37 | 2.35 | 3.46 | 3.46 | 2.09 | 1.602 | 0.937 | 34.20 | 16.6 |
| 3.7 | 1.29 | 1.32 | 2.46 | 3.47 | 3.46 | 2.00 | 1.598 | 0.931 | 34.91 | 16.6 |
| 3.8 | 1.18 | 1.21 | 2.58 | 3.49 | 3.49 | 2.06 | 1.596 | 0.944 | 36.34 | 17.1 |
| 3.9 | 0.96 | 1.00 | 2.57 | 3.46 | 3.46 | 2.16 | 1.564 | 0.967 | 38.24 | 17.6 |
| 4.0 | 0.72 | 0.76 | 2.52 | 3.26 | 3.26 | 2.17 | 1.503 | 0.964 | 39.07 | 17.7 |
| 4.1 | 0.62 | 0.66 | 2.53 | 2.91 | 2.92 | 2.14 | 1.451 | 0.915 | 38.01 | 16.8 |
| 4.2 | 0.75 | 0.78 | 2.58 | 2.58 | 2.59 | 2.16 | 1.445 | 0.846 | 36.00 | 15.1 |
| 4.3 | 1.03 | 1.05 | 2.60 | 2.44 | 2.45 | 2.24 | 1.484 | 0.801 | 34.93 | 13.9 |
| 4.4 | 1.24 | 1.26 | 2.57 | 2.55 | 2.55 | 2.33 | 1.531 | 0.809 | 36.07 | 13.9 |
| 4.5 | 1.24 | 1.26 | 2.50 | 2.74 | 2.73 | 2.39 | 1.545 | 0.848 | 38.69 | 14.7 |
| 4.6 | 1.09 | 1.12 | 2.43 | 2.84 | 2.82 | 2.43 | 1.525 | 0.884 | 41.20 | 15.5 |
| 4.7 | 0.91 | 0.95 | 2.35 | 2.82 | 2.80 | 2.47 | 1.490 | 0.904 | 43.05 | 15.9 |
| 4.8 | 0.75 | 0.80 | 2.22 | 2.72 | 2.70 | 2.49 | 1.446 | 0.912 | 44.39 | 16.0 |
| 4.9 | 0.63 | 0.68 | 2.10 | 2.57 | 2.55 | 2.40 | 1.394 | 0.900 | 44.69 | 15.8 |
| 5.0 | 0.57 | 0.62 | 2.10 | 2.39 | 2.38 | 2.26 | 1.357 | 0.864 | 43.77 | 15.0 |
| 5.1 | 0.55 | 0.61 | 2.21 | 2.22 | 2.21 | 2.24 | 1.344 | 0.827 | 42.73 | 14.4 |
| 5.2 | 0.57 | 0.63 | 2.27 | 2.06 | 2.05 | 2.37 | 1.342 | 0.804 | 42.37 | 13.9 |
| 5.3 | 0.63 | 0.69 | 2.17 | 1.91 | 1.91 | 2.53 | 1.338 | 0.792 | 42.56 | 13.3 |
| 5.4 | 0.70 | 0.76 | 1.95 | 1.84 | 1.84 | 2.60 | 1.325 | 0.789 | 43.17 | 12.8 |
| 5.5 | 0.70 | 0.76 | 1.73 | 1.77 | 1.78 | 2.50 | 1.294 | 0.780 | 43.45 | 12.3 |
| 5.6 | 0.69 | 0.75 | 1.64 | 1.63 | 1.64 | 2.32 | 1.256 | 0.742 | 42.12 | 11.4 |
| 5.7 | 0.79 | 0.84 | 1.64 | 1.43 | 1.44 | 2.20 | 1.245 | 0.679 | 39.24 | 9.8 |
| 5.8 | 1.00 | 1.05 | 1.64 | 1.32 | 1.33 | 2.13 | 1.273 | 0.626 | 36.79 | 8.4 |
| 5.9 | 1.21 | 1.26 | 1.63 | 1.36 | 1.37 | 2.05 | 1.315 | 0.606 | 36.22 | 8.1 |
| 6.0 | 1.30 | 1.35 | 1.66 | 1.49 | 1.50 | 1.96 | 1.346 | 0.612 | 37.24 | 8.4 |
| 6.1 | 1.28 | 1.33 | 1.70 | 1.58 | 1.59 | 1.94 | 1.354 | 0.629 | 38.90 | 8.8 |
| 6.2 | 1.22 | 1.26 | 1.69 | 1.60 | 1.60 | 1.92 | 1.341 | 0.636 | 39.96 | 8.9 |
| 6.3 | 1.19 | 1.23 | 1.69 | 1.55 | 1.55 | 1.84 | 1.325 | 0.621 | 39.66 | 8.6 |
| 6.4 | 1.20 | 1.25 | 1.76 | 1.48 | 1.47 | 1.77 | 1.326 | 0.594 | 38.52 | 8.1 |
| 6.5 | 1.25 | 1.31 | 1.86 | 1.42 | 1.42 | 1.77 | 1.343 | 0.573 | 37.77 | 7.8 |
| 6.6 | 1.31 | 1.37 | 1.94 | 1.40 | 1.40 | 1.83 | 1.363 | 0.567 | 37.93 | 7.7 |
| 6.7 | 1.36 | 1.41 | 1.95 | 1.38 | 1.39 | 1.94 | 1.378 | 0.570 | 38.69 | 7.8 |
| 6.8 | 1.42 | 1.48 | 1.86 | 1.37 | 1.37 | 2.03 | 1.384 | 0.574 | 39.59 | 7.9 |
| 6.9 | 1.49 | 1.55 | 1.72 | 1.38 | 1.38 | 2.00 | 1.384 | 0.573 | 40.10 | 7.9 |
| 7.0 | 1.54 | 1.61 | 1.66 | 1.40 | 1.41 | 1.86 | 1.386 | 0.561 | 39.81 | 7.7 |
| 7.1 | 1.60 | 1.66 | 1.76 | 1.42 | 1.45 | 1.73 | 1.404 | 0.546 | 39.28 | 7.6 |
| 7.2 | 1.66 | 1.71 | 1.92 | 1.48 | 1.50 | 1.74 | 1.436 | 0.547 | 39.92 | 7.8 |
| 7.3 | 1.69 | 1.73 | 2.00 | 1.54 | 1.56 | 1.88 | 1.460 | 0.569 | 42.10 | 8.4 |
| 7.4 | 1.70 | 1.74 | 1.93 | 1.60 | 1.60 | 2.01 | 1.463 | 0.593 | 44.49 | 8.8 |
| 7.5 | 1.72 | 1.77 | 1.81 | 1.64 | 1.64 | 2.00 | 1.460 | 0.603 | 45.83 | 9.0 |
| 7.6 | 1.76 | 1.82 | 1.80 | 1.73 | 1.72 | 1.91 | 1.471 | 0.607 | 46.78 | 9.1 |
| 7.7 | 1.76 | 1.83 | 1.89 | 1.86 | 1.86 | 1.89 | 1.489 | 0.628 | 48.99 | 9.6 |
| 7.8 | 1.68 | 1.75 | 1.95 | 1.99 | 1.99 | 1.99 | 1.494 | 0.666 | 52.64 | 10.3 |
| 7.9 | 1.54 | 1.61 | 1.91 | 2.06 | 2.07 | 2.10 | 1.477 | 0.703 | 56.32 | 10.9 |
| 8.0 | 1.40 | 1.46 | 1.82 | 2.06 | 2.06 | 2.16 | 1.444 | 0.725 | 58.78 | 11.2 |
| 8.1 | 1.30 | 1.37 | 1.72 | 2.00 | 2.01 | 2.14 | 1.412 | 0.727 | 59.66 | 11.0 |
| 8.2 | 1.26 | 1.33 | 1.67 | 1.96 | 1.97 | 2.07 | 1.392 | 0.718 | 59.71 | 10.8 |
| 8.3 | 1.22 | 1.28 | 1.71 | 1.95 | 1.95 | 2.01 | 1.382 | 0.713 | 59.95 | 10.7 |
| 8.4 | 1.16 | 1.22 | 1.77 | 1.93 | 1.92 | 2.02 | 1.374 | 0.711 | 60.56 | 10.7 |
| 8.5 | 1.09 | 1.16 | 1.82 | 1.88 | 1.87 | 2.08 | 1.365 | 0.712 | 61.31 | 10.7 |
| 8.6 | 1.05 | 1.13 | 1.80 | 1.81 | 1.80 | 2.18 | 1.355 | 0.712 | 62.07 | 10.7 |
| 8.7 | 1.04 | 1.13 | 1.73 | 1.75 | 1.74 | 2.22 | 1.342 | 0.709 | 62.55 | 10.5 |
| 8.8 | 1.03 | 1.13 | 1.69 | 1.71 | 1.69 | 2.18 | 1.331 | 0.700 | 62.40 | 10.2 |
| 8.9 | 1.01 | 1.13 | 1.75 | 1.67 | 1.66 | 2.16 | 1.330 | 0.687 | 62.01 | 10.0 |
| 9.0 | 0.99 | 1.12 | 1.85 | 1.62 | 1.61 | 2.25 | 1.337 | 0.683 | 62.32 | 10.0 |
| 9.1 | 0.98 | 1.12 | 1.87 | 1.55 | 1.56 | 2.44 | 1.341 | 0.689 | 63.57 | 10.0 |
| 9.2 | 1.00 | 1.13 | 1.77 | 1.47 | 1.49 | 2.62 | 1.336 | 0.696 | 64.89 | 10.0 |
| 9.3 | 1.06 | 1.18 | 1.61 | 1.40 | 1.42 | 2.73 | 1.330 | 0.696 | 65.56 | 9.9 |
| 9.4 | 1.14 | 1.26 | 1.47 | 1.36 | 1.38 | 2.81 | 1.331 | 0.695 | 66.18 | 9.8 |
| 9.5 | 1.22 | 1.35 | 1.29 | 1.37 | 1.38 | 2.89 | 1.335 | 0.705 | 67.84 | 10.0 |
| 9.6 | 1.27 | 1.41 | 1.04 | 1.40 | 1.42 | 2.93 | 1.327 | 0.723 | 70.31 | 10.5 |
| 9.7 | 1.28 | 1.43 | 0.78 | 1.44 | 1.46 | 2.84 | 1.304 | 0.733 | 72.08 | 10.9 |
| 9.8 | 1.29 | 1.43 | 0.59 | 1.45 | 1.47 | 2.64 | 1.277 | 0.726 | 72.09 | 10.9 |
| 9.9 | 1.30 | 1.45 | 0.53 | 1.45 | 1.47 | 2.43 | 1.262 | 0.706 | 70.87 | 10.6 |
| 10.0 | 1.32 | 1.48 | 0.55 | 1.45 | 1.46 | 2.29 | 1.260 | 0.687 | 69.67 | 10.3 |
| 10.1 | 1.34 | 1.51 | 0.56 | 1.45 | 1.46 | 2.22 | 1.264 | 0.676 | 69.19 | 10.1 |
| 10.2 | 1.37 | 1.56 | 0.52 | 1.44 | 1.44 | 2.18 | 1.263 | 0.667 | 68.99 | 10.0 |
| 10.5 | 1.62 | 1.93 | 0.45 | 1.45 | 1.48 | 1.67 | 1.297 | 0.591 | 62.87 | 9.3 |
| 11.0 | 1.90 | 2.27 | 1.33 | 2.25 | 2.71 | 1.90 | 1.544 | 0.741 | 82.58 | 12.1 |
| 11.5 | 0.76 | 0.68 | 0.61 | 3.07 | 3.66 | 2.67 | 1.395 | 1.124 | 130.98 | 20.2 |
| 12.0 | -0.10 | -0.39 | -0.17 | 2.29 | 2.56 | 2.26 | 1.039 | 1.140 | 138.62 | 23.8 |
| 12.5 | -0.24 | -0.50 | -0.32 | 1.69 | 1.80 | 1.48 | 0.819 | 1.012 | 128.17 | 24.4 |
| 13.0 | -0.10 | -0.30 | -0.11 | 1.16 | 1.20 | 1.05 | 0.699 | 0.813 | 107.16 | 21.2 |
| 13.5 | 0.16 | 0.02 | 0.15 | 1.09 | 1.07 | 0.99 | 0.763 | 0.688 | 94.09 | 14.8 |
| 14.0 | 0.27 | 0.13 | 0.23 | 0.99 | 0.99 | 0.82 | 0.765 | 0.612 | 86.82 | 12.4 |
| 14.5 | 0.25 | 0.16 | 0.39 | 0.95 | 0.94 | 0.85 | 0.779 | 0.587 | 86.21 | 11.3 |
| 15.0 | 0.28 | 0.19 | 0.38 | 0.87 | 0.85 | 0.88 | 0.773 | 0.560 | 85.15 | 10.7 |
| 15.5 | 0.34 | 0.28 | 0.43 | 0.83 | 0.83 | 0.87 | 0.796 | 0.529 | 83.09 | 9.2 |
| 16.0 | 0.32 | 0.25 | 0.35 | 0.83 | 0.80 | 0.90 | 0.775 | 0.542 | 87.96 | 10.1 |
| 16.5 | 0.32 | 0.27 | 0.29 | 0.76 | 0.75 | 0.79 | 0.745 | 0.514 | 85.91 | 10.0 |
| 17.0 | 0.31 | 0.25 | 0.28 | 0.71 | 0.68 | 0.70 | 0.718 | 0.485 | 83.63 | 9.9 |
| 17.5 | 0.27 | 0.24 | 0.28 | 0.64 | 0.61 | 0.61 | 0.685 | 0.451 | 80.02 | 10.0 |
| 18.0 | 0.32 | 0.28 | 0.35 | 0.55 | 0.53 | 0.52 | 0.685 | 0.389 | 70.91 | 8.4 |
| 18.5 | 0.34 | 0.31 | 0.40 | 0.51 | 0.48 | 0.50 | 0.691 | 0.361 | 67.69 | 7.6 |
| 19.0 | 0.36 | 0.35 | 0.43 | 0.46 | 0.44 | 0.50 | 0.701 | 0.334 | 64.35 | 6.8 |
| 19.5 | 0.39 | 0.36 | 0.42 | 0.43 | 0.42 | 0.46 | 0.698 | 0.314 | 62.04 | 6.4 |
| 20.0 | 0.41 | 0.38 | 0.43 | 0.39 | 0.37 | 0.43 | 0.697 | 0.285 | 57.80 | 5.9 |
| 20.5 | 0.42 | 0.41 | 0.44 | 0.36 | 0.35 | 0.39 | 0.701 | 0.262 | 54.43 | 5.3 |
| 21.0 | 0.44 | 0.42 | 0.45 | 0.34 | 0.32 | 0.38 | 0.705 | 0.245 | 52.23 | 5.0 |
| 21.5 | 0.45 | 0.43 | 0.45 | 0.29 | 0.28 | 0.33 | 0.699 | 0.213 | 46.48 | 4.7 |
| 22.0 | 0.48 | 0.45 | 0.48 | 0.27 | 0.25 | 0.30 | 0.712 | 0.192 | 42.74 | 4.0 |
| 22.5 | 0.49 | 0.48 | 0.49 | 0.23 | 0.21 | 0.28 | 0.716 | 0.167 | 38.04 | 3.7 |
| 23.0 | 0.53 | 0.52 | 0.50 | 0.20 | 0.19 | 0.25 | 0.732 | 0.146 | 34.04 | 3.1 |
| 23.5 | 0.55 | 0.54 | 0.51 | 0.20 | 0.18 | 0.22 | 0.742 | 0.134 | 31.85 | 2.8 |
| 24.0 | 0.57 | 0.56 | 0.54 | 0.18 | 0.16 | 0.18 | 0.754 | 0.114 | 27.65 | 2.4 |
| 24.5 | 0.59 | 0.59 | 0.58 | 0.16 | 0.15 | 0.16 | 0.771 | 0.103 | 25.58 | 2.0 |

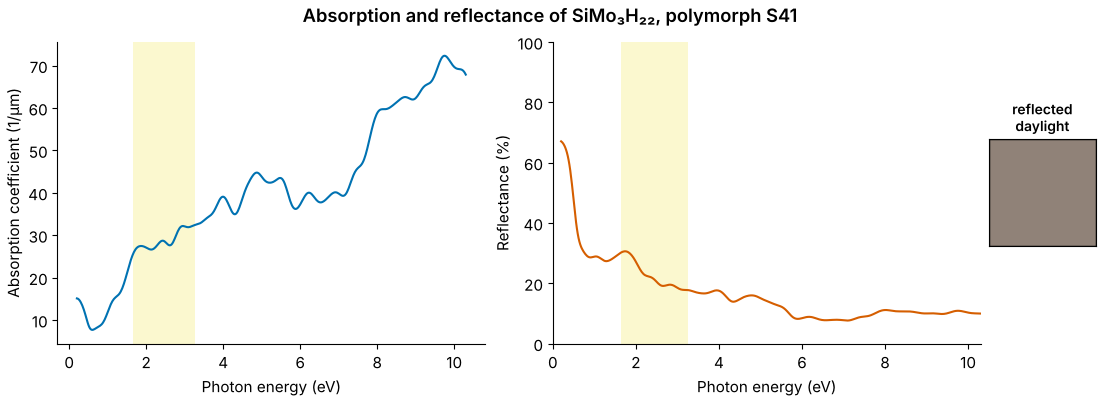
The absorption coefficient of the mean permittivity (left), and the reflectance face on as a mean over polarisations, smoothed by 0.05 eV (middle). Yellow marks the visible range. The square is the colour of reflected daylight.

Reflected daylight has the CIELAB coordinates L* 55, a* 4, b* 7, which is grey.

These are the most prominent peaks of the mean ε₂ between bands below 10 eV, after smoothing by 0.1 eV.

| Energy (eV) | ε₂ |
| --- | --- |
| 1.58 | 6.80 |
| 8.00 | 2.07 |

### Energy loss and films

A fast electron loses energy in proportion to −Im(1/ε), which peaks at a plasmon, where ε₁ passes through zero. A peak at which ε₁ stays far from zero comes from transitions between bands, and the main plasmon can lie above the range shown. Local fields, which are left out, move such peaks.

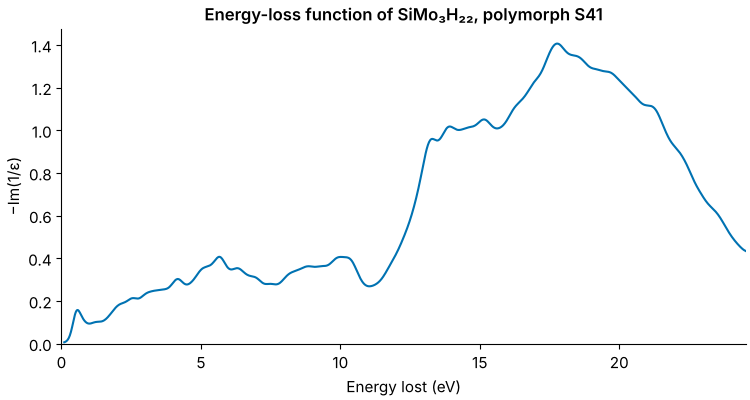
The loss function of the mean permittivity, as fast electrons would see it at small angles, smoothed by 0.1 eV.

| Peak (eV) | −Im(1/ε) | ε₁ there | ε₂ there |
| --- | --- | --- | --- |
| 17.78 | 1.41 | 0.29 | 0.56 |

A free-standing film of thickness d passes the share |(1 − r²) e^(iδ) / (1 − r² e^(2iδ))|² of the light, with r = (√ε − 1)/(√ε + 1) and δ = 2π √ε d/λ. The table gives it in %, for the mean permittivity.

| Wavelength (nm) | 5 nm | 20 nm | 50 nm |
| --- | --- | --- | --- |
| 193 | 78.7 | 44.0 | 15.3 |
| 248 | 75.8 | 38.8 | 11.8 |
| 355 | 77.7 | 42.4 | 17.1 |
| 405 | 78.2 | 43.1 | 17.8 |
| 486 | 79.7 | 45.8 | 20.4 |
| 589 | 79.3 | 45.1 | 20.0 |
| 656 | 77.7 | 42.4 | 17.9 |
| 1064 | 83.3 | 51.8 | 26.3 |
| 1550 | 90.3 | 67.8 | 42.1 |
| 2500 | 94.1 | 79.1 | 57.5 |

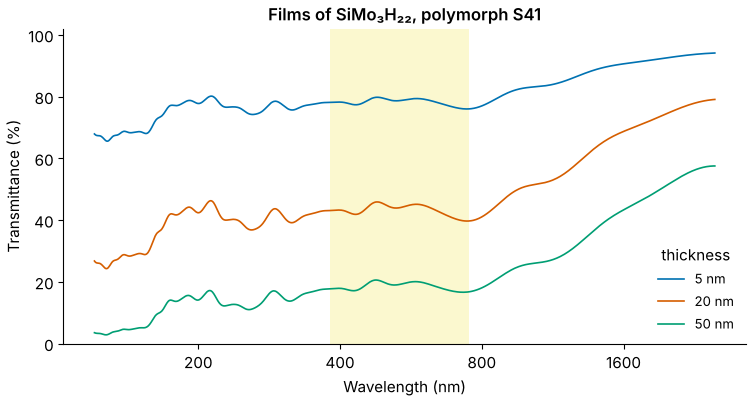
The transmittance of free-standing films of fine grains. Yellow marks the visible range.

### Error bars

Each value was found again on each mesh alone. Its error bar is their standard deviation. The meshes are close to each other, and all have the same count along a₃, so that covers only part of the sampling's error, and not the smearing, the functional or the assumed damping. Every mesh has the carriers' plasma energies, whose own error is left out.

|  | Value | 7×7×2 | 8×8×2 | 9×9×2 | ± |
| --- | --- | --- | --- | --- | --- |
| Plasma edge along x, where ε₁ first rises through zero (eV) | 0.65 | 0.69 | 0.64 | 0.63 | 0.03 |
| Plasma edge along y, where ε₁ first rises through zero (eV) | 0.65 | 0.69 | 0.64 | 0.63 | 0.03 |
| Reflectance at 193 nm (%) | 8.0 | 7.3 | 8.1 | 8.5 | 0.6 |
| Reflectance at 450 nm (%) | 19.4 | 20.2 | 19.4 | 18.8 | 0.7 |
| Reflectance at 589 nm (%) | 24.4 | 25.0 | 23.6 | 24.7 | 0.8 |
| Reflectance at 1550 nm (%) | 29.3 | 27.7 | 30.4 | 29.7 | 1.4 |

### Limits

n, k, α, the loss function and the films use the plain mean of ε, which is rough wherever ε₁ has unlike signs along the axes.
